# Thermal conductivity of the lattice: Cr2Se2O7, polymorph S1

The DFT runs are in VASP (r²SCAN+rVV10).

The nominal charges in Cr2Se2O7 are Cr +3, Se +4 and O -2.

The phonons here are calculated in the learned interatomic potential that was used for the structure search.

Phonons carry heat in two ways. Each mode travels as a particle until it is scattered, which gives κ = Σ c·v·v·τ/V from its heat capacity c, group velocity v and lifetime τ. Where branches lie closer together than their widths, heat also passes between them like a wave. That second part, the coherence, comes from the terms of the Green–Kubo formula that join two different branches at one wave vector, each weighted by a Lorentzian of their difference in frequency with the sum of their widths. It is negligible in simple crystals, but its share grows with temperature, and it can dominate in large or soft cells. Both need the modes' widths, and so the cubic part of the energy.

## Polymorph S1

The structure (22 atoms in the primitive cell) is at rest in the potential, and its harmonic constants come from a supercell of 2860 atoms.

### How anharmonic it is

Six supercells were drawn at each temperature from the harmonic phonons' own distribution of displacements, with zero-point motion and without modes under 0.3 THz. The measure is the rms of the force that the harmonic constants miss, over the rms of the whole force. The test's supercell is smaller than the phonons', and has harmonic constants of its own. Perturbation theory is taken here to be rough where that passes 0.4.

| T (K) | All atoms | O | Cr | Se |
| --- | --- | --- | --- | --- |
| 100 | 0.181 | 0.173 | 0.186 | 0.191 |
| 300 | 0.215 | 0.213 | 0.209 | 0.220 |
| 600 | 0.253 | 0.258 | 0.251 | 0.246 |

### Third-order force constants

Each atom of the primitive cell was moved by ±0.03 Å along each axis, together with each atom within 5.31 Å of it, in a supercell of 132 atoms. That took 41,184 supercells. From the force F on a third atom, Φ = −[F(+,+) − F(+,−) − F(−,+) + F(−,−)]/(4h²), where h is the step. The constants were kept for the 31,384 ordered sets of three atoms, the first in the primitive cell, that all lie within that range of one another. They should not depend on the order of the three, and averaging over the orders changed them by 0.30%. They should also sum to zero over any one atom, since moving the whole crystal costs nothing. The cut-off breaks that rule slightly, and restoring it changed them by 0.73%.

### Widths

A mode decays into two others, or merges with one, at a rate given by the golden rule, and its width is that rate over 2π. The sum runs over a mesh of 288 wave vectors, of which 148 are distinct, with tetrahedra for the conservation of energy. Natural isotopes add a width that doesn't depend on temperature. Widths here are full widths in THz, and a lifetime is τ = 1/(2π × width). These are the optical modes at Γ. The rule fails for a mode that is wider than its frequency, and overstates the isotopes' width in a flat branch. No separate long-range electric term is added to the phonons, so the splitting of longitudinal from transverse optical modes is missing at Γ and rough near it.

| Mode | THz | Width at 100 K | 300 K | 600 K | From isotopes | Lifetime at 300 K (ps) |
| --- | --- | --- | --- | --- | --- | --- |
| 4 | 2.84 | 0.0052 | 0.0270 | 0.0590 | 0.0005 | 5.79 |
| 5 | 3.19 | 0.0028 | 0.0166 | 0.0382 | 0.0026 | 8.30 |
| 6 | 3.63 | 0.0036 | 0.0217 | 0.0488 | 0.0017 | 6.79 |
| 7 | 4.05 | 0.0040 | 0.0235 | 0.0535 | 0.0019 | 6.27 |
| 8 | 4.32 | 0.0088 | 0.0508 | 0.1154 | 0.0019 | 3.02 |
| 9 | 4.33 | 0.0053 | 0.0308 | 0.0687 | 0.0023 | 4.82 |
| 10 | 4.80 | 0.0051 | 0.0289 | 0.0654 | 0.0020 | 5.15 |
| 11 | 5.01 | 0.0101 | 0.0445 | 0.0973 | 0.0016 | 3.45 |
| 12 | 5.19 | 0.0092 | 0.0458 | 0.1012 | 0.0019 | 3.34 |
| 13 | 5.51 | 0.0108 | 0.0529 | 0.1149 | 0.0025 | 2.88 |
| 14 | 5.51 | 0.0079 | 0.0429 | 0.0951 | 0.0027 | 3.49 |
| 15 | 5.88 | 0.0053 | 0.0275 | 0.0624 | 0.0007 | 5.65 |
| 16 | 5.89 | 0.0085 | 0.0403 | 0.0904 | 0.0015 | 3.80 |
| 17 | 6.26 | 0.0096 | 0.0480 | 0.1059 | 0.0004 | 3.29 |
| 18 | 6.69 | 0.0144 | 0.0657 | 0.1438 | 0.0010 | 2.39 |
| 19 | 6.79 | 0.0101 | 0.0459 | 0.1022 | 0.0013 | 3.37 |
| 20 | 7.04 | 0.0173 | 0.0765 | 0.1669 | 0.0010 | 2.05 |
| 21 | 7.83 | 0.0115 | 0.0560 | 0.1244 | 0.0015 | 2.77 |
| 22 | 8.22 | 0.0178 | 0.0782 | 0.1704 | 0.0009 | 2.01 |
| 23 | 8.46 | 0.0230 | 0.1001 | 0.2215 | 0.0010 | 1.57 |
| 24 | 8.49 | 0.0190 | 0.0823 | 0.1820 | 0.0017 | 1.90 |
| 25 | 8.77 | 0.0238 | 0.1043 | 0.2316 | 0.0010 | 1.51 |
| 26 | 8.84 | 0.0234 | 0.1036 | 0.2269 | 0.0012 | 1.52 |
| 27 | 9.22 | 0.0215 | 0.0993 | 0.2246 | 0.0016 | 1.58 |
| 28 | 9.59 | 0.0215 | 0.0866 | 0.1914 | 0.0006 | 1.82 |
| 29 | 9.70 | 0.0284 | 0.1133 | 0.2505 | 0.0026 | 1.37 |
| 30 | 9.75 | 0.0192 | 0.0771 | 0.1702 | 0.0020 | 2.01 |
| 31 | 10.36 | 0.0622 | 0.1701 | 0.3489 | 0.0009 | 0.930 |
| 32 | 10.49 | 0.0248 | 0.0891 | 0.1933 | 0.0021 | 1.74 |
| 33 | 10.56 | 0.0291 | 0.1086 | 0.2348 | 0.0020 | 1.44 |
| 34 | 11.03 | 0.0208 | 0.0671 | 0.1404 | 0.0016 | 2.32 |
| 35 | 11.27 | 0.0421 | 0.1484 | 0.3226 | 0.0014 | 1.06 |
| 36 | 11.55 | 0.0609 | 0.1722 | 0.3619 | 0.0009 | 0.920 |
| 37 | 12.02 | 0.0584 | 0.1655 | 0.3436 | 0.0090 | 0.912 |
| 38 | 12.30 | 0.0435 | 0.1393 | 0.2972 | 0.0025 | 1.12 |
| 39 | 12.57 | 0.0649 | 0.1819 | 0.3762 | 0.0021 | 0.865 |
| 40 | 12.96 | 0.0683 | 0.1857 | 0.3904 | 0.0015 | 0.850 |
| 41 | 13.75 | 0.1024 | 0.2539 | 0.5256 | 0.0278 | 0.565 |
| 42 | 14.33 | 0.0687 | 0.1695 | 0.3457 | 0.0000 | 0.939 |
| 43 | 14.37 | 0.0766 | 0.2004 | 0.4179 | 0.0000 | 0.794 |
| 44 | 14.97 | 0.1037 | 0.2386 | 0.4757 | 0.0303 | 0.592 |
| 45 | 15.89 | 0.1043 | 0.2164 | 0.4182 | 0.0105 | 0.701 |
| 46 | 15.94 | 0.0728 | 0.1609 | 0.3153 | 0.0065 | 0.951 |
| 47 | 16.01 | 0.1005 | 0.2172 | 0.4263 | 0.0044 | 0.718 |
| 48 | 16.41 | 0.1091 | 0.2420 | 0.4811 | 0.0000 | 0.658 |
| 49 | 16.90 | 0.0670 | 0.1357 | 0.2606 | 0.0039 | 1.14 |
| 50 | 17.13 | 0.0467 | 0.1024 | 0.2005 | 0.0001 | 1.55 |
| 51 | 17.41 | 0.0814 | 0.1800 | 0.3538 | 0.0146 | 0.818 |
| 52 | 18.05 | 0.0551 | 0.1134 | 0.2185 | 0.0056 | 1.34 |
| 53 | 19.02 | 0.1052 | 0.2384 | 0.4703 | 0.0052 | 0.653 |
| 54 | 19.66 | 0.0851 | 0.1657 | 0.3148 | 0.0124 | 0.893 |
| 55 | 19.67 | 0.1175 | 0.2666 | 0.5260 | 0.0094 | 0.576 |
| 56 | 20.12 | 0.1416 | 0.2663 | 0.4988 | 0.0084 | 0.580 |
| 57 | 20.84 | 0.1404 | 0.2652 | 0.4943 | 0.0052 | 0.589 |
| 58 | 21.90 | 0.1582 | 0.2618 | 0.4712 | 0.0038 | 0.599 |
| 59 | 22.42 | 0.1422 | 0.2322 | 0.4160 | 0.0077 | 0.663 |
| 60 | 23.32 | 0.1786 | 0.2896 | 0.5138 | 0.0047 | 0.541 |
| 61 | 23.57 | 0.1484 | 0.2488 | 0.4443 | 0.0041 | 0.629 |
| 62 | 23.64 | 0.2718 | 0.4525 | 0.8027 | 0.0019 | 0.350 |
| 63 | 25.63 | 0.1524 | 0.2261 | 0.3863 | 0.0446 | 0.588 |
| 64 | 25.87 | 0.2916 | 0.4016 | 0.6703 | 0.0207 | 0.377 |
| 65 | 26.01 | 0.1627 | 0.2359 | 0.3996 | 0.0195 | 0.623 |
| 66 | 26.03 | 0.1127 | 0.1632 | 0.2765 | 0.0243 | 0.849 |

Over the whole mesh at 300 K, with the branches numbered by frequency and the means weighted by heat capacity:

| Branch | Mean THz | Heat capacity (kJ/(m³ K)) | Mean speed (km/s) | Mean width (THz) | Particle conductivity (mW/(m K)) |
| --- | --- | --- | --- | --- | --- |
| 1 | 1.90 | 49.9 | 2.023 | 0.0107 | 1847.0 |
| 2 | 2.18 | 49.8 | 2.122 | 0.0106 | 2488.4 |
| 3 | 2.70 | 49.5 | 1.748 | 0.0152 | 1878.9 |
| 4 | 3.06 | 49.5 | 1.023 | 0.0196 | 219.5 |
| 5 | 3.34 | 49.3 | 0.898 | 0.0203 | 152.4 |
| 6 | 3.63 | 49.1 | 1.060 | 0.0249 | 170.7 |
| 7 | 3.95 | 48.8 | 0.949 | 0.0250 | 129.8 |
| 8 | 4.18 | 48.6 | 0.811 | 0.0283 | 78.3 |
| 9 | 4.39 | 48.4 | 0.765 | 0.0320 | 62.7 |
| 10 | 4.62 | 48.2 | 0.858 | 0.0334 | 71.4 |
| 11 | 4.87 | 48.0 | 0.628 | 0.0389 | 32.1 |
| 12 | 5.06 | 47.8 | 0.660 | 0.0405 | 35.7 |
| 13 | 5.28 | 47.6 | 0.791 | 0.0419 | 50.3 |
| 14 | 5.53 | 47.3 | 0.596 | 0.0485 | 24.2 |
| 15 | 5.72 | 47.1 | 0.583 | 0.0554 | 20.5 |
| 16 | 5.98 | 46.8 | 0.889 | 0.0469 | 50.4 |
| 17 | 6.32 | 46.4 | 0.903 | 0.0461 | 54.1 |
| 18 | 6.64 | 46.0 | 0.744 | 0.0509 | 32.8 |
| 19 | 6.86 | 45.7 | 0.805 | 0.0567 | 34.6 |
| 20 | 7.13 | 45.3 | 0.888 | 0.0644 | 35.5 |
| 21 | 7.50 | 44.8 | 0.950 | 0.0711 | 37.3 |
| 22 | 7.83 | 44.4 | 0.981 | 0.0770 | 36.8 |
| 23 | 8.07 | 44.0 | 0.937 | 0.0771 | 32.6 |
| 24 | 8.34 | 43.6 | 0.948 | 0.0860 | 29.3 |
| 25 | 8.65 | 43.1 | 0.989 | 0.0849 | 33.3 |
| 26 | 8.91 | 42.7 | 0.758 | 0.0929 | 18.1 |
| 27 | 9.15 | 42.4 | 0.928 | 0.0908 | 26.9 |
| 28 | 9.45 | 41.9 | 0.804 | 0.0940 | 19.0 |
| 29 | 9.71 | 41.4 | 0.664 | 0.0988 | 12.8 |
| 30 | 10.02 | 40.9 | 0.636 | 0.1111 | 10.6 |
| 31 | 10.30 | 40.4 | 0.906 | 0.1189 | 17.7 |
| 32 | 10.56 | 40.0 | 0.756 | 0.1248 | 11.9 |
| 33 | 10.82 | 39.6 | 0.762 | 0.1287 | 12.2 |
| 34 | 11.15 | 39.0 | 0.522 | 0.1227 | 5.8 |
| 35 | 11.40 | 38.5 | 0.788 | 0.1307 | 11.8 |
| 36 | 11.80 | 37.8 | 0.663 | 0.1702 | 6.4 |
| 37 | 12.09 | 37.3 | 0.663 | 0.1733 | 6.9 |
| 38 | 12.38 | 36.8 | 0.741 | 0.1645 | 7.6 |
| 39 | 12.66 | 36.3 | 0.747 | 0.1860 | 7.0 |
| 40 | 13.02 | 35.6 | 0.825 | 0.1876 | 8.5 |
| 41 | 13.77 | 34.2 | 0.291 | 0.2628 | 0.8 |
| 42 | 14.12 | 33.6 | 0.402 | 0.2033 | 1.7 |
| 43 | 14.67 | 32.5 | 0.520 | 0.1944 | 3.1 |
| 44 | 14.97 | 32.0 | 0.182 | 0.2328 | 0.3 |
| 45 | 15.78 | 30.4 | 0.227 | 0.2043 | 0.5 |
| 46 | 15.87 | 30.3 | 0.329 | 0.2094 | 1.1 |
| 47 | 16.08 | 29.9 | 0.395 | 0.2097 | 1.4 |
| 48 | 16.50 | 29.1 | 0.248 | 0.2326 | 0.5 |
| 49 | 16.86 | 28.4 | 0.507 | 0.1368 | 3.7 |
| 50 | 17.29 | 27.7 | 0.408 | 0.1745 | 1.9 |
| 51 | 17.55 | 27.2 | 0.610 | 0.1890 | 5.1 |
| 52 | 18.13 | 26.2 | 0.443 | 0.1400 | 2.7 |
| 53 | 19.13 | 24.4 | 0.803 | 0.2305 | 4.8 |
| 54 | 19.67 | 23.5 | 0.907 | 0.2160 | 6.2 |
| 55 | 20.06 | 22.8 | 1.018 | 0.2540 | 6.8 |
| 56 | 20.55 | 22.0 | 1.110 | 0.2716 | 9.8 |
| 57 | 21.23 | 20.9 | 1.391 | 0.2620 | 12.0 |
| 58 | 21.75 | 20.0 | 1.321 | 0.2512 | 9.5 |
| 59 | 22.48 | 18.9 | 1.030 | 0.2922 | 5.0 |
| 60 | 23.11 | 18.0 | 1.188 | 0.3244 | 5.6 |
| 61 | 23.92 | 16.8 | 1.450 | 0.3159 | 8.0 |
| 62 | 24.26 | 16.4 | 1.033 | 0.3631 | 3.4 |
| 63 | 25.67 | 14.5 | 0.170 | 0.3717 | 0.1 |
| 64 | 25.80 | 14.3 | 0.411 | 0.3807 | 0.4 |
| 65 | 26.14 | 13.9 | 0.343 | 0.2406 | 0.4 |
| 66 | 26.41 | 13.6 | 0.611 | 0.2009 | 1.6 |

The heat capacity comes to 2.39 MJ/(m³ K), and the last column to 7.92 W/(m K). The mean mode moves at 0.83 km/s and has a width of 0.11 THz, against a mean spacing between branches of 26.66/66 = 0.40 THz. Weighted by the particle conductivity, the median speed is 2.87 km/s, the median lifetime 23 ps and the median mean free path 68 nm.

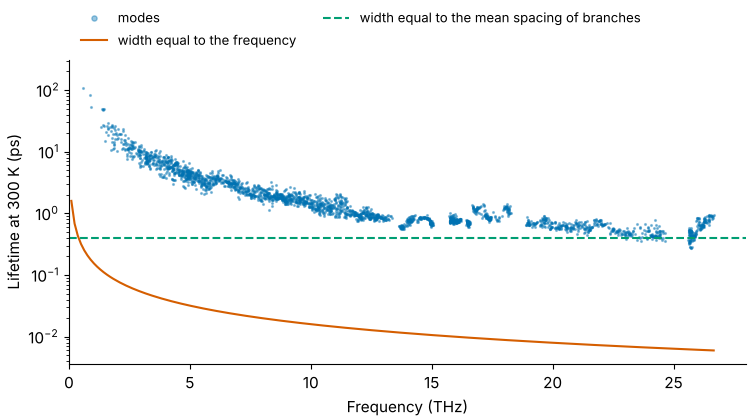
The lifetimes at 300 K of 2,500 modes of S1, picked at random from the mesh's distinct wave vectors. Modes below the dashed line overlap their neighbours, as do some above it where branches crowd. Below the solid line a mode would hardly oscillate, and none of those drawn lies there.

### The conductivity

Conductivities are in W/(m K). x, y and z are the Cartesian axes in which the conventional cell's unit vectors are a = (1.000, 0.000, 0.000), b = (0.058, 0.998, 0.000), c = (0.275, 0.252, 0.928).

| T (K) | xx | yy | zz | yz | xz | xy | Mean as particles | Mean between branches | Mean in total | Width ÷ frequency, capped at 100%, mean by heat capacity |
| --- | --- | --- | --- | --- | --- | --- | --- | --- | --- | --- |
| 50 | 115.384 | 91.233 | 106.048 | 5.729 | −10.876 | −18.616 | 104.216 | 0.005 | 104.222 | 0.0% |
| 100 | 37.164 | 30.200 | 33.078 | 1.776 | −3.331 | −6.068 | 33.442 | 0.039 | 33.481 | 0.2% |
| 150 | 20.850 | 17.226 | 18.459 | 0.940 | −1.678 | −3.476 | 18.754 | 0.092 | 18.845 | 0.4% |
| 200 | 14.385 | 11.975 | 12.707 | 0.625 | −1.079 | −2.424 | 12.873 | 0.150 | 13.022 | 0.6% |
| 300 | 9.004 | 7.566 | 7.944 | 0.371 | −0.620 | −1.543 | 7.918 | 0.253 | 8.171 | 1.0% |
| 400 | 6.683 | 5.660 | 5.900 | 0.265 | −0.436 | −1.162 | 5.750 | 0.331 | 6.081 | 1.3% |
| 500 | 5.391 | 4.598 | 4.766 | 0.208 | −0.338 | −0.948 | 4.530 | 0.388 | 4.918 | 1.7% |
| 600 | 4.566 | 3.919 | 4.043 | 0.171 | −0.277 | −0.809 | 3.744 | 0.432 | 4.176 | 2.1% |
| 750 | 3.765 | 3.262 | 3.344 | 0.136 | −0.219 | −0.673 | 2.975 | 0.482 | 3.457 | 2.6% |
| 900 | 3.244 | 2.835 | 2.890 | 0.113 | −0.182 | −0.583 | 2.471 | 0.519 | 2.990 | 3.2% |

At 300 K the principal values are 6.58, 7.72 and 10.2, and the terms between branches give 3% of the mean. From 300 to 600 K the mean goes as T to the power −0.97, where particles with a classical heat capacity would give −1. The value at 50 K hangs on few modes, and is the least sure.

With the heat capacity C, the mean conductivity gives the diffusivity κ/C, which sets how fast a change of temperature spreads, and the effusivity √(κC), which sets how much heat a surface takes up.

| T (K) | κ (W/(m K)) | C (MJ/(m³ K)) | Diffusivity (mm²/s) | Effusivity (W √s/(m² K)) |
| --- | --- | --- | --- | --- |
| 100 | 33.5 | 0.892 | 37.5 | 5470 |
| 300 | 8.17 | 2.39 | 3.42 | 4420 |
| 600 | 4.18 | 3.02 | 1.38 | 3550 |

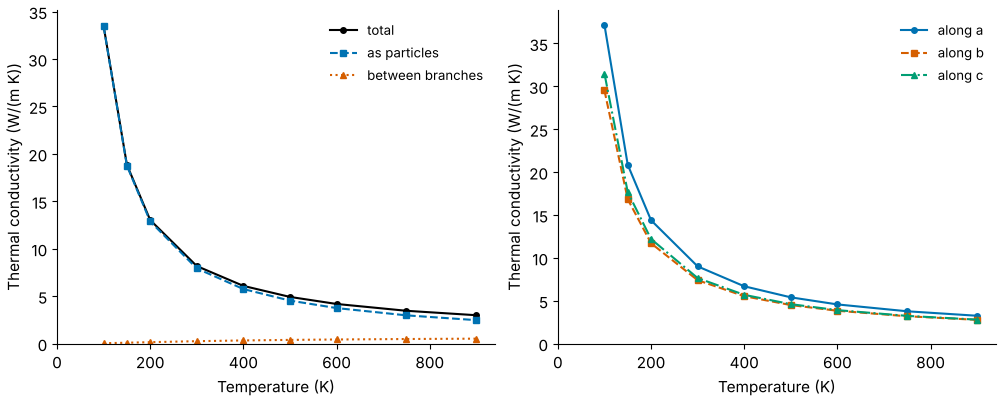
The lattice's thermal conductivity of S1, from the first run (on a mesh, with Lorentzian lines), as the mean over directions with its two parts (left), and in total along the conventional cell's axes (right).

### Which phonons carry it

| Frequency (THz) | Particle conductivity at 300 K (mW/(m K)) |
| --- | --- |
| 0.00 to 1.33 | 2046.7 |
| 1.33 to 2.67 | 3859.3 |
| 2.67 to 4.00 | 962.8 |
| 4.00 to 5.33 | 336.5 |
| 5.33 to 6.67 | 186.3 |
| 6.67 to 8.00 | 156.7 |
| 8.00 to 9.33 | 137.3 |
| 9.33 to 10.67 | 68.7 |
| 10.67 to 12.00 | 38.4 |
| 12.00 to 13.33 | 28.9 |
| 13.33 to 14.67 | 4.2 |
| 14.67 to 16.00 | 3.5 |
| 16.00 to 17.33 | 6.8 |
| 17.33 to 18.67 | 8.3 |
| 18.67 to 20.00 | 13.3 |
| 20.00 to 21.33 | 22.5 |
| 21.33 to 22.67 | 17.6 |
| 22.67 to 24.00 | 12.3 |
| 24.00 to 25.33 | 5.4 |
| 25.33 to 26.67 | 2.5 |

| Mean free path up to (nm) | Share of the particle conductivity |
| --- | --- |
| 0.48 | 0.2% |
| 0.96 | 1.2% |
| 1.9 | 3.6% |
| 3.9 | 8.5% |
| 7.7 | 14.0% |
| 15 | 20.6% |
| 31 | 30.0% |
| 62 | 45.9% |
| 124 | 65.6% |
| 247 | 84.7% |

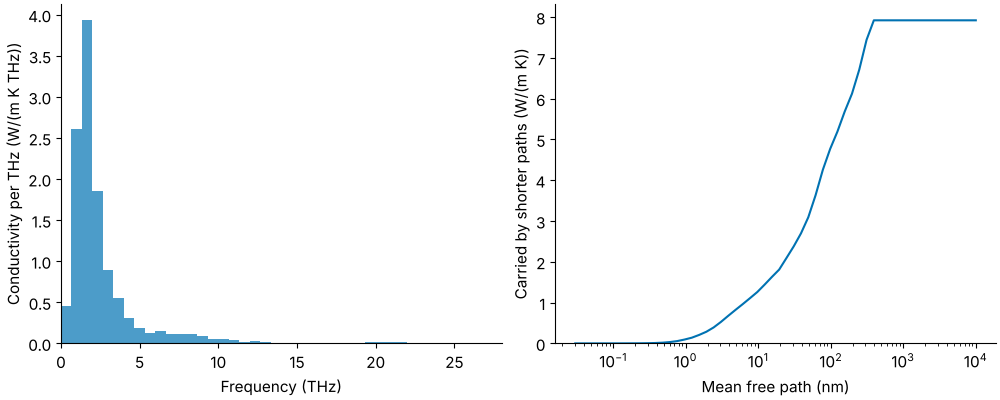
Which phonons of S1 carry the particle part of the conductivity at 300 K, by frequency (left) and accumulated over mean free path (right). Half of it comes from under 1.8 THz, and half from paths shorter than 68 nm.

Walls a distance L apart add a rate of about v/L to each mode. This is the mean conductivity with them, taking the terms between branches as unchanged, beside that of an isotopically pure crystal.

| T (K) | Large crystal | L = 10 nm | L = 30 nm | L = 100 nm | L = 1,000 nm | No isotopes |
| --- | --- | --- | --- | --- | --- | --- |
| 100 | 33.5 | 2.08 | 4.49 | 9.14 | 22.8 | 35.9 |
| 300 | 8.17 | 2.09 | 3.29 | 4.95 | 7.44 | 8.30 |
| 600 | 4.18 | 1.74 | 2.41 | 3.18 | 4.01 | 4.20 |

### Convergence

At 300 K, as means over directions in W/(m K):

| Run | Wave vectors | Range of the constants (Å) | As particles | Between branches | Total |
| --- | --- | --- | --- | --- | --- |
| Main | 288 | 5.31 | 7.918 | 0.253 | 8.171 |
| Coarser mesh | 120 | 5.31 | 7.163 | 0.262 | 7.425 |
| Coarser mesh and shorter range | 120 | 4.36 | 7.734 | 0.263 | 7.997 |

The bar below also uses the test against r²SCAN+rVV10 that was made for the thermal expansion, in which the potential's harmonic forces were 0.97 times DFT's, and its anharmonic ones 0.98 times.

The runs' differences give an error bar on the mean at 300 K. Where the finer mesh gives more, what a mesh misses is taken to go as its spacing. The particle part goes as the harmonic constants to the power 3.5, over the square of the cubic ones, and the coherence roughly as the root of the harmonic ones. Scaling each set to match DFT's forces gives the last two rows.

| Source | Arithmetic | Change (W/(m K)) |
| --- | --- | --- |
| Mesh, carried on to an endless one | (8.171 − 7.425)/(∛(288/120) − 1) | 2.201 |
| Range of the constants | 7.997 − 7.425 | 0.572 |
| The potential against DFT, in the particle part | 7.918 × (0.98²/0.97^3.5 − 1) | 0.542 |
| The potential against DFT, in the coherence | 0.253 × (1/√0.97 − 1) | 0.004 |

The root of the sum of their squares is 2.338 W/(m K).

A finite mesh misses the longest sound waves, and relaxation times treat collisions that keep the crystal momentum as if they resisted the flow. Both tend to make the value too low, and leaving out four-phonon scattering and defects makes it too high.

## The polymorph's values

At 300 K the mean is 8.2 ± 2.3 W/(m K). That bar is the mean's alone, and covers the mesh and the range of the third-order constants, and the potential's difference from DFT. It doesn't cover the harmonic supercell's size, four-phonon scattering, the shift of frequencies with temperature or defects, which may matter more.

At 300 K S1 conducts 9.00, 7.39 and 7.64 W/(m K) along its conventional axes a, b and c. Half of its particle part comes from mean free paths under 68 nm, and grains of 30 nm would bring the mean down to 3.29 W/(m K).

The potential has no spins, so magnetic order, its heat capacity and its coupling to the lattice are left out. No separate long-range electric term is added to the phonons, so the splitting of longitudinal from transverse optical modes is missing at Γ and rough near it. The values are for a perfect crystal, and assume that the phase survives at each temperature.


